# Polymorphs under pressure: FeCuNiO3, polymorph F1

DFT here is VASP in r²SCAN+rVV10.

The nominal charges in FeCuNiO3 are Fe +2, Cu +2, Ni +2 and O -2.

## The polymorphs of FeCuNiO3 under pressure

Pressure favours the denser polymorph, since its free energy rises at a rate equal to its volume. All are counted from F1, which has the lowest free energy at 300 K among those calculated in DFT, though it need not have the lowest static energy. To first order, one that lies ΔF above it and differs in volume by ΔV overtakes it at P = −ΔF/ΔV, where one GPa times one Å³ is 6.2415 meV. The static energy ΔE gives a second estimate, without vibrations or the orderings' entropy.

No new runs are needed for this. A static energy is that of the polymorph's lowest state, as it was relaxed for the ranking in r²SCAN+rVV10 without a U and with spins started parallel, with no spin–orbit coupling, and a volume is the mean over its states by their shares at 300 K. The free energies are those of the polymorphs' ranking, which adds the learned potential's harmonic vibrations and the orderings' entropy to DFT's energies. A relaxation settles a volume only roughly, so a ΔV within a chosen 0.5%, here 0.052 Å³/atom, is taken to leave the crossing unresolved.

| polymorph | volume (Å³/atom) | ΔV (Å³/atom) | ΔF at 300 K (meV/atom) | static ΔE (meV/atom) | crossing at 300 K (GPa) | static crossing (GPa) |
| --- | --- | --- | --- | --- | --- | --- |
| F1 | 10.479 | 0.000 | 0.00 | 0.00 | — | — |
| F2 | 10.493 | +0.014 | +0.46 | +0.17 | unresolved | unresolved |
| F3 | 10.491 | +0.012 | +3.46 | +4.79 | unresolved | unresolved |
| S252 | 10.430 | -0.049 | +8.94 | +8.40 | unresolved | unresolved |
| S313 | 10.488 | +0.009 | +10.27 | +8.54 | unresolved | unresolved |

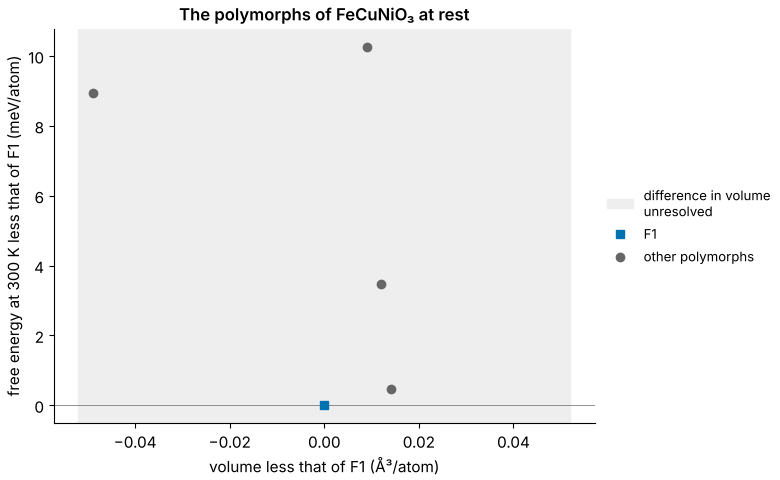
Each polymorph's free energy at 300 K against its static volume, both counted from those of F1. Pressure favours the points to the left.

First order neglects that two polymorphs may compress differently, so it holds only at a pressure that is small beside the bulk modulus. That of F1's main ordering is 175.9 GPa, and the order is followed to a fifth of it, 35.2 GPa. No polymorph that is more than 0.5% denser overtakes F1 at 300 K up to 35.2 GPa. Allowing for a volume that is up to 0.052 Å³/atom smaller than calculated, F2, F3 and S252 might overtake F1 below 35.2 GPa.

### How far to trust it

The thermal terms are the learned potential's and harmonic, which is poor for a polymorph with soft modes, and nothing here measures their error. The volumes are static ones at rest, so thermal expansion is left out. Only polymorphs that were calculated in DFT are compared, so a denser one that is high at rest would be missed, and so would decomposition into other compounds. The first-order comparison has no U, whose effect on that order wasn't calculated.
